# Permittivity and Born charges: In3Ag3N4O16, polymorph S10

The nominal charges in In3Ag3N4O16 are In +3, Ag +1, N +5 and O -2.

## The electrons' response

A steady field polarises the electrons while the nuclei stay where they are. Density-functional perturbation theory gives that response, local fields included, here in r²SCAN in our DFT code, starting from a mesh of 8×3×3 k-points. The cell is the one that was relaxed for the vibrations, in r²SCAN+rVV10, and the axes are its Cartesian ones. The gap in this run is 1.90 eV.

It returned the following, as our script lays it out, with the sites numbered from 0 in the order N1, N2, N3, N4, O1, O2, O3, O4, O5, O6, O7, O8, O9, O10, O11, O12, O13, O14, O15, O16, Ag1, Ag2, Ag3, In1, In2, In3.

```
  ε∞ (high-frequency dielectric tensor):
        3.252750     0.001882    -0.316181
        0.001882     4.075614    -0.063747
       -0.316181    -0.063747     3.523771
  Born effective charges Z* (e; rows j = field, columns β = displacement):
    site 0:
          1.132721    -0.243362    -1.397729
         -0.525484     3.433572    -0.201140
         -1.591221    -0.790672     2.189506
    site 1:
          0.842913     0.139395    -1.190316
          0.974588     3.264311    -0.056965
         -1.504674     0.181495     2.289638
    site 2:
          0.725456     0.203505    -1.187242
          0.247077     2.818453     0.227522
         -1.366477    -0.206032     2.439622
    site 3:
          0.800462     0.212285    -1.150697
          0.462837     2.966854     0.188535
         -1.466165     0.092080     2.416238
    site 4:
         -0.748980    -0.092619     0.735535
         -0.263272    -0.768123     0.168329
          0.822366     0.020996    -1.893727
    site 5:
         -2.145042     0.003071     0.113507
         -0.032019    -2.618047    -0.020272
         -0.019034    -0.080948    -1.162018
    site 6:
         -0.682448    -0.207703     0.640821
         -0.317264    -0.898316     0.122607
          0.741495     0.175803    -1.699859
    site 7:
         -2.141374    -0.023130     0.105361
          0.009486    -2.550417    -0.067132
         -0.025236    -0.140756    -1.174820
    site 8:
         -0.573849     0.098265     0.205127
          0.343969    -2.389188     0.137780
          0.219251     0.308650    -0.565480
    site 9:
         -0.510399    -0.353710     0.325379
         -0.479757    -2.010827     0.461117
          0.295301     0.598183    -1.076267
    site 10:
         -0.680713     0.199495     0.271167
         -0.044572    -2.038805    -0.582926
          0.224533    -0.393218    -1.102932
    site 11:
         -0.580958    -0.317122     0.301151
         -0.646645    -1.904654     0.684460
          0.532344     0.613109    -0.914550
    site 12:
         -0.452878    -0.293891     0.283231
         -0.294404    -1.988160     0.453121
          0.270023     0.602179    -1.028681
    site 13:
         -0.708627    -0.222676     0.599946
         -0.235896    -0.850777     0.199267
          0.794553     0.305479    -1.698120
    site 14:
         -2.246363     0.013135     0.139508
          0.049463    -1.942472     0.084873
          0.078274    -0.022300    -1.900360
    site 15:
         -0.955162     0.397741     0.740037
          0.465013    -1.131458    -0.452634
          0.727085    -0.244809    -1.353222
    site 16:
         -0.768930     0.233045     0.341047
          0.162278    -1.578240    -0.687995
          0.385802    -0.889840    -1.592253
    site 17:
         -2.239651    -0.005186     0.120765
          0.033117    -1.989357     0.174723
          0.012253     0.051382    -1.840846
    site 18:
         -0.765654     0.300637     0.396181
          0.247949    -1.390261    -0.613258
          0.428832    -0.814457    -1.629165
    site 19:
         -0.775976    -0.269979     0.529726
         -0.301992    -1.464390     0.772198
          0.705496     1.028832    -1.904725
    site 20:
          1.079067     0.009044    -0.048549
         -0.026883     1.455997     0.067467
         -0.099874    -0.105157     1.522611
    site 21:
          1.142402     0.113991    -0.055332
          0.053062     1.371367    -0.041730
         -0.127734    -0.124818     1.506979
    site 22:
          1.060016    -0.014977    -0.050725
          0.017578     1.584872    -0.039771
         -0.050435     0.183429     1.433823
    site 23:
          3.164648     0.036698    -0.251688
          0.029251     3.475788    -0.159096
          0.007442     0.015619     3.114007
    site 24:
          3.218596     0.006972    -0.223169
          0.033881     3.535145     0.043197
          0.014273     0.022837     2.905602
    site 25:
          3.810722     0.077077    -0.293042
          0.038638     3.607134    -0.862277
         -0.008471    -0.387067     2.718997
  Z* charge neutrality: 0.01389794 e pre-enforcement
  ε∞ is read to err by 0.000094, Z* by 0.000825 e
```

This build chooses its own k-points for the field. Its relative estimates, times the values, put the error of ε∞ at 9.4e-05 and that of the charges at 0.000825 e.

The principal values of the electronic permittivity ε∞ are 3.043, 3.724 and 4.085, with a mean of 3.617. Their square roots, 1.744, 1.930 and 2.021, are the refractive indices well below the gap and above the vibrations.

## Born charges

A Born charge Z*(αβ) is the dipole along α that appears for each Å that the atom moves along β, which is also the force along β in a field along α. The charges have to sum to zero over the cell. Our DFT code's raw ones missed that by 0.014 e, which it took off itself. The printed tensors come to the following in e, for one atom of each site:

| Site | Atoms | Mean | Principal values of the symmetric part |
| --- | --- | --- | --- |
| N1 | 1 | 2.252 | -0.03 3.16 3.62 |
| N2 | 1 | 2.132 | -0.04 2.96 3.48 |
| N3 | 1 | 1.995 | 0.03 2.80 3.15 |
| N4 | 1 | 2.061 | 0.03 3.00 3.16 |
| O1 | 1 | -1.137 | -2.31 -0.78 -0.32 |
| O2 | 1 | -1.975 | -2.62 -2.15 -1.16 |
| O3 | 1 | -1.094 | -2.10 -0.89 -0.28 |
| O4 | 1 | -1.956 | -2.56 -2.14 -1.17 |
| O5 | 1 | -1.176 | -2.44 -0.78 -0.31 |
| O6 | 1 | -1.199 | -2.39 -0.86 -0.35 |
| O7 | 1 | -1.274 | -2.27 -1.01 -0.55 |
| O8 | 1 | -1.133 | -2.43 -0.67 -0.30 |
| O9 | 1 | -1.157 | -2.30 -0.83 -0.34 |
| O10 | 1 | -1.086 | -2.14 -0.78 -0.33 |
| O11 | 1 | -2.030 | -2.28 -1.96 -1.85 |
| O12 | 1 | -1.147 | -2.19 -0.88 -0.36 |
| O13 | 1 | -1.313 | -2.47 -0.86 -0.61 |
| O14 | 1 | -2.023 | -2.25 -2.05 -1.77 |
| O15 | 1 | -1.262 | -2.38 -0.80 -0.60 |
| O16 | 1 | -1.382 | -2.83 -0.84 -0.48 |
| Ag1 | 1 | 1.353 | 1.07 1.45 1.54 |
| Ag2 | 1 | 1.340 | 1.10 1.34 1.58 |
| Ag3 | 1 | 1.360 | 1.05 1.41 1.61 |
| In1 | 1 | 3.251 | 3.01 3.24 3.50 |
| In2 | 1 | 3.220 | 2.87 3.25 3.54 |
| In3 | 1 | 3.379 | 2.39 3.74 4.01 |

The mean Born charges are +2.11 on N (nominally +5), -1.40 on O (nominally -2), +1.35 on Ag (nominally +1) and +3.28 on In (nominally +3). A Born charge differs from the ion's own charge because electrons shift along the bonds as their lengths change. The nominal charges are only those assumed for the formula, and needn't be the ions' own.

## The lattice's part

In a slow field the ions move too, along the modes that were calculated for the vibrations at Γ. A mode with the mass-weighted eigenvector e has the dipole p(α) = Σ Z*(αβ) e(β)/√m, summed over the atoms, and adds 4π(e²/4πε₀) p(α) p(β)/(V ω²) to the permittivity, where e²/4πε₀ = 14.400 eV Å.

For the mode that adds most, at 35 cm⁻¹ (A), |p|² is 0.06128 e²/amu, ω² is 0.00454 eV/Å²/amu and V is 320.37 Å³. So it adds 4π × 14.400 × 0.06128/(320.37 × 0.00454) = 7.624 to the trace, or 2.541 to the mean. All the real modes that carry a dipole follow.

| cm⁻¹ | Symmetry | Dipole p (e/√amu) | Δε xx | yy | zz | yz | xz | xy | Mean |
| --- | --- | --- | --- | --- | --- | --- | --- | --- | --- |
| 29.0 | A | -0.0417 -0.0431 -0.0642 | 0.317 | 0.339 | 0.750 | 0.504 | 0.487 | 0.327 | 0.468 |
| 35.1 | A | -0.0178 0.0203 0.2461 | 0.039 | 0.051 | 7.534 | 0.622 | -0.545 | -0.045 | 2.541 |
| 39.7 | A | -0.0449 -0.0077 -0.0350 | 0.197 | 0.006 | 0.119 | 0.026 | 0.153 | 0.034 | 0.107 |
| 42.3 | A | 0.0607 0.0024 -0.0747 | 0.317 | 0.000 | 0.479 | -0.015 | -0.389 | 0.012 | 0.265 |
| 46.6 | A | 0.0450 0.0337 -0.0028 | 0.144 | 0.081 | 0.001 | -0.007 | -0.009 | 0.108 | 0.075 |
| 50.7 | A | -0.0220 -0.0227 -0.1022 | 0.029 | 0.031 | 0.625 | 0.139 | 0.134 | 0.030 | 0.228 |
| 55.4 | A | 0.0260 0.0209 0.0125 | 0.034 | 0.022 | 0.008 | 0.013 | 0.016 | 0.027 | 0.021 |
| 66.2 | A | -0.0505 0.0664 -0.0922 | 0.090 | 0.155 | 0.298 | -0.215 | 0.163 | -0.118 | 0.181 |
| 68.2 | A | 0.1166 -0.0430 -0.0217 | 0.450 | 0.061 | 0.016 | 0.031 | -0.084 | -0.166 | 0.175 |
| 70.1 | A | -0.0531 -0.0552 -0.1132 | 0.088 | 0.095 | 0.400 | 0.195 | 0.188 | 0.092 | 0.195 |
| 79.9 | A | 0.1336 0.0033 -0.0141 | 0.429 | 0.000 | 0.005 | -0.001 | -0.045 | 0.011 | 0.145 |
| 85.4 | A | -0.0294 -0.0403 -0.0418 | 0.018 | 0.034 | 0.037 | 0.036 | 0.026 | 0.025 | 0.030 |
| 86.9 | A | 0.1631 0.0081 -0.0355 | 0.541 | 0.001 | 0.026 | -0.006 | -0.118 | 0.027 | 0.189 |
| 89.9 | A | -0.1183 -0.0223 0.0616 | 0.266 | 0.009 | 0.072 | -0.026 | -0.138 | 0.050 | 0.116 |
| 99.0 | A | -0.2058 -0.0271 0.0629 | 0.663 | 0.011 | 0.062 | -0.027 | -0.203 | 0.087 | 0.246 |
| 108.8 | A | 0.1076 -0.0427 -0.1541 | 0.150 | 0.024 | 0.308 | 0.085 | -0.215 | -0.060 | 0.161 |
| 110.8 | A | -0.0052 0.0105 -0.0857 | 0.000 | 0.001 | 0.092 | -0.011 | 0.006 | -0.001 | 0.031 |
| 116.7 | A | 0.0002 0.0529 0.0040 | 0.000 | 0.032 | 0.000 | 0.002 | 0.000 | 0.000 | 0.011 |
| 120.1 | A | 0.0195 0.0144 -0.0514 | 0.004 | 0.002 | 0.028 | -0.008 | -0.011 | 0.003 | 0.011 |
| 121.7 | A | -0.0476 0.0054 0.0164 | 0.023 | 0.000 | 0.003 | 0.001 | -0.008 | -0.003 | 0.009 |
| 127.5 | A | 0.0115 0.0072 0.0231 | 0.001 | 0.000 | 0.005 | 0.002 | 0.003 | 0.001 | 0.002 |
| 135.8 | A | 0.0140 -0.0641 -0.1519 | 0.002 | 0.034 | 0.192 | 0.081 | -0.018 | -0.007 | 0.076 |
| 139.2 | A | 0.0003 0.1051 0.0120 | 0.000 | 0.088 | 0.001 | 0.010 | 0.000 | 0.000 | 0.030 |
| 147.8 | A | -0.0037 -0.1125 0.0203 | 0.000 | 0.089 | 0.003 | -0.016 | -0.001 | 0.003 | 0.031 |
| 154.5 | A | -0.0933 -0.4041 0.0733 | 0.056 | 1.050 | 0.035 | -0.191 | -0.044 | 0.243 | 0.380 |
| 158.9 | A | 0.0477 0.2022 -0.0302 | 0.014 | 0.249 | 0.006 | -0.037 | -0.009 | 0.059 | 0.089 |
| 161.1 | A | 0.1263 -0.2114 0.3503 | 0.094 | 0.264 | 0.726 | -0.438 | 0.262 | -0.158 | 0.362 |
| 163.2 | A | -0.0080 -0.0523 -0.1030 | 0.000 | 0.016 | 0.061 | 0.031 | 0.005 | 0.002 | 0.026 |
| 167.2 | A | -0.0149 0.1324 -0.2044 | 0.001 | 0.096 | 0.230 | -0.149 | 0.017 | -0.011 | 0.109 |
| 173.5 | A | -0.0416 0.0099 0.1945 | 0.009 | 0.000 | 0.193 | 0.010 | -0.041 | -0.002 | 0.067 |
| 179.2 | A | 0.1353 0.0869 -0.2173 | 0.088 | 0.036 | 0.226 | -0.090 | -0.141 | 0.056 | 0.117 |
| 188.1 | A | 0.0809 0.0217 -0.0196 | 0.028 | 0.002 | 0.002 | -0.002 | -0.007 | 0.008 | 0.011 |
| 204.8 | A | 0.0357 -0.1469 -0.0773 | 0.005 | 0.079 | 0.022 | 0.042 | -0.010 | -0.019 | 0.035 |
| 212.4 | A | 0.0310 0.0109 -0.0688 | 0.003 | 0.000 | 0.016 | -0.003 | -0.007 | 0.001 | 0.007 |
| 215.8 | A | 0.0357 0.0939 -0.0281 | 0.004 | 0.029 | 0.003 | -0.009 | -0.003 | 0.011 | 0.012 |
| 232.2 | A | 0.0486 -0.1249 -0.0079 | 0.007 | 0.044 | 0.000 | 0.003 | -0.001 | -0.017 | 0.017 |
| 236.1 | A | -0.0439 -0.0724 0.0724 | 0.005 | 0.014 | 0.014 | -0.014 | -0.009 | 0.009 | 0.011 |
| 244.4 | A | 0.0393 -0.0569 0.0228 | 0.004 | 0.008 | 0.001 | -0.003 | 0.002 | -0.006 | 0.005 |
| 250.3 | A | -0.0180 0.1570 -0.0070 | 0.001 | 0.060 | 0.000 | -0.003 | 0.000 | -0.007 | 0.020 |
| 259.8 | A | 0.0325 0.1153 -0.2676 | 0.002 | 0.030 | 0.163 | -0.070 | -0.020 | 0.009 | 0.065 |
| 274.5 | A | 0.0716 -0.0590 -0.2254 | 0.010 | 0.007 | 0.104 | 0.027 | -0.033 | -0.009 | 0.040 |
| 339.1 | A | 0.0383 0.0032 -0.0038 | 0.002 | 0.000 | 0.000 | 0.000 | 0.000 | 0.000 | 0.001 |
| 360.4 | A | 0.0138 0.4543 -0.6350 | 0.000 | 0.244 | 0.477 | -0.341 | -0.010 | 0.007 | 0.240 |
| 422.2 | A | -0.0403 0.1133 -0.3965 | 0.001 | 0.011 | 0.136 | -0.039 | 0.014 | -0.004 | 0.049 |
| 430.5 | A | 0.9038 -0.0468 -0.0568 | 0.677 | 0.002 | 0.003 | 0.002 | -0.043 | -0.035 | 0.227 |
| 458.8 | A | -0.0327 0.4028 0.2103 | 0.001 | 0.118 | 0.032 | 0.062 | -0.005 | -0.010 | 0.050 |
| 493.9 | A | -0.0467 -0.6990 -0.3191 | 0.001 | 0.308 | 0.064 | 0.140 | 0.009 | 0.021 | 0.124 |
| 519.2 | A | 0.7540 -0.0509 -0.0646 | 0.324 | 0.001 | 0.002 | 0.002 | -0.028 | -0.022 | 0.109 |
| 578.5 | A | 0.2032 0.0348 0.0246 | 0.019 | 0.001 | 0.000 | 0.000 | 0.002 | 0.003 | 0.007 |
| 614.3 | A | 0.0637 0.8060 0.0673 | 0.002 | 0.264 | 0.002 | 0.022 | 0.002 | 0.021 | 0.089 |
| 700.0 | A | 0.0170 -0.0229 -0.0110 | 0.000 | 0.000 | 0.000 | 0.000 | 0.000 | 0.000 | 0.000 |
| 705.3 | A | -0.0370 0.0190 -0.0157 | 0.000 | 0.000 | 0.000 | 0.000 | 0.000 | 0.000 | 0.000 |
| 708.6 | A | 0.0036 0.0294 -0.0194 | 0.000 | 0.000 | 0.000 | 0.000 | 0.000 | 0.000 | 0.000 |
| 708.9 | A | -0.0324 -0.0721 0.0258 | 0.000 | 0.002 | 0.000 | -0.001 | 0.000 | 0.001 | 0.001 |
| 713.3 | A | 0.0176 -0.0040 -0.0359 | 0.000 | 0.000 | 0.000 | 0.000 | 0.000 | 0.000 | 0.000 |
| 716.7 | A | 0.0231 -0.0046 -0.0289 | 0.000 | 0.000 | 0.000 | 0.000 | 0.000 | 0.000 | 0.000 |
| 726.3 | A | -0.0492 -0.0093 0.0328 | 0.001 | 0.000 | 0.000 | 0.000 | 0.000 | 0.000 | 0.000 |
| 750.3 | A | -0.0148 -0.0339 0.0143 | 0.000 | 0.000 | 0.000 | 0.000 | 0.000 | 0.000 | 0.000 |
| 751.7 | A | 0.0171 0.0185 -0.0150 | 0.000 | 0.000 | 0.000 | 0.000 | 0.000 | 0.000 | 0.000 |
| 786.0 | A | 0.0844 0.0217 -0.0125 | 0.002 | 0.000 | 0.000 | 0.000 | 0.000 | 0.000 | 0.001 |
| 786.2 | A | 0.1149 0.0000 -0.0162 | 0.003 | 0.000 | 0.000 | 0.000 | 0.000 | 0.000 | 0.001 |
| 788.2 | A | -0.1132 -0.0584 -0.0046 | 0.003 | 0.001 | 0.000 | 0.000 | 0.000 | 0.002 | 0.001 |
| 791.1 | A | -0.1218 0.0144 0.0285 | 0.004 | 0.000 | 0.000 | 0.000 | -0.001 | 0.000 | 0.001 |
| 1050.8 | A | 0.0517 -0.3033 -0.0974 | 0.000 | 0.013 | 0.001 | 0.004 | -0.001 | -0.002 | 0.005 |
| 1068.2 | A | 0.0139 0.0612 -0.1572 | 0.000 | 0.001 | 0.003 | -0.001 | 0.000 | 0.000 | 0.001 |
| 1074.7 | A | -0.0537 0.0405 0.1338 | 0.000 | 0.000 | 0.002 | 0.001 | -0.001 | 0.000 | 0.001 |
| 1077.4 | A | 0.0546 -0.0836 -0.1989 | 0.000 | 0.001 | 0.005 | 0.002 | -0.001 | -0.001 | 0.002 |
| 1308.9 | A | 0.3234 -1.2294 -0.6040 | 0.009 | 0.135 | 0.033 | 0.067 | -0.018 | -0.036 | 0.059 |
| 1326.1 | A | -0.5051 -0.8301 0.8902 | 0.022 | 0.060 | 0.069 | -0.065 | -0.039 | 0.037 | 0.051 |
| 1347.7 | A | 0.5860 -0.7278 -1.1957 | 0.029 | 0.045 | 0.121 | 0.074 | -0.059 | -0.036 | 0.065 |
| 1371.8 | A | 0.0826 0.2993 0.1065 | 0.001 | 0.007 | 0.001 | 0.003 | 0.001 | 0.002 | 0.003 |
| 1394.8 | A | -0.3620 -1.3304 0.9101 | 0.010 | 0.140 | 0.065 | -0.096 | -0.026 | 0.038 | 0.072 |
| 1410.0 | A | -0.1895 -0.4417 0.2951 | 0.003 | 0.015 | 0.007 | -0.010 | -0.004 | 0.006 | 0.008 |
| 1436.9 | A | -0.3754 0.0502 0.3142 | 0.010 | 0.000 | 0.007 | 0.001 | -0.009 | -0.001 | 0.006 |
| 1459.0 | A | -0.2768 -0.1492 0.3880 | 0.006 | 0.002 | 0.011 | -0.004 | -0.008 | 0.003 | 0.006 |

With ε∞, the static permittivity is:

```
 8.519   0.602  -1.189
 0.602   8.603   0.279
-1.189   0.279  17.431
```

Its principal values are 7.84, 9.12 and 17.59, with a mean of 11.52, of which the lattice gives 69%. It is the value at fixed cell shape, harmonic and at 0 K.

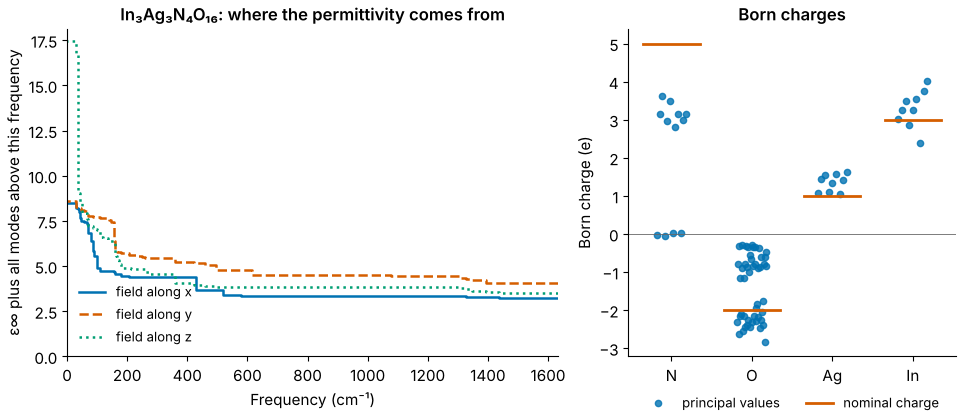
Left: the diagonal entries of the permittivity of polymorph S10 of In3Ag3N4O16, as ε∞ plus what each real polar mode adds, summed from the highest mode down, so that they reach the static values at zero frequency. Right: the three principal values of the Born charge of each site, by element.

## Longitudinal modes

A long longitudinal wave of polarisation carries its own field, which stiffens it. For a wave along the unit vector q, the dynamical matrix gains 4π(e²/4πε₀) (q·p)(q·p)′/(V q·ε∞·q) between any two polar modes. The table has the polar modes' frequencies in cm⁻¹, in order, without that field and for waves along each axis. A row needn't be one mode throughout, since the field mixes them.

| No field | q along x | q along y | q along z |
| --- | --- | --- | --- |
| 29.0 | 29.5 | 29.6 | 29.4 |
| 35.1 | 35.2 | 35.2 | 39.5 |
| 39.7 | 40.0 | 39.7 | 41.4 |
| 42.3 | 43.1 | 42.3 | 46.5 |
| 46.6 | 47.0 | 46.8 | 46.7 |
| 50.7 | 50.8 | 50.8 | 54.8 |
| 55.4 | 55.6 | 55.5 | 55.7 |
| 66.2 | 66.3 | 66.6 | 67.2 |
| 68.2 | 69.3 | 68.4 | 68.2 |
| 70.1 | 70.8 | 70.6 | 73.6 |
| 79.9 | 81.4 | 79.9 | 79.9 |
| 85.4 | 85.4 | 85.6 | 85.6 |
| 86.9 | 88.6 | 87.0 | 87.1 |
| 89.9 | 92.6 | 90.0 | 90.5 |
| 99.0 | 105.7 | 99.1 | 99.4 |
| 108.8 | 110.8 | 109.0 | 110.1 |
| 110.8 | 114.8 | 110.8 | 112.8 |
| 116.7 | 116.7 | 116.9 | 116.7 |
| 120.1 | 120.2 | 120.1 | 120.4 |
| 121.7 | 122.5 | 121.7 | 121.7 |
| 127.5 | 127.5 | 127.5 | 127.6 |
| 135.8 | 135.8 | 135.9 | 137.4 |
| 139.2 | 139.2 | 139.6 | 139.2 |
| 147.8 | 147.8 | 148.1 | 147.8 |
| 154.5 | 155.4 | 157.5 | 154.7 |
| 158.9 | 159.1 | 160.2 | 158.9 |
| 161.1 | 163.1 | 163.1 | 163.0 |
| 163.2 | 163.4 | 166.2 | 165.2 |
| 167.2 | 167.2 | 173.5 | 170.6 |
| 173.5 | 173.7 | 176.2 | 176.5 |
| 179.2 | 181.4 | 182.2 | 188.0 |
| 188.1 | 189.1 | 188.2 | 193.1 |
| 204.8 | 204.9 | 206.8 | 205.8 |
| 212.4 | 212.5 | 212.4 | 213.1 |
| 215.8 | 215.9 | 216.6 | 215.9 |
| 232.2 | 232.4 | 233.2 | 232.2 |
| 236.1 | 236.2 | 236.6 | 236.5 |
| 244.4 | 244.5 | 244.6 | 244.5 |
| 250.3 | 250.3 | 251.9 | 250.3 |
| 259.8 | 259.9 | 260.8 | 263.9 |
| 274.5 | 274.8 | 274.7 | 279.0 |
| 339.1 | 339.2 | 339.1 | 339.1 |
| 360.4 | 360.4 | 368.4 | 380.9 |
| 422.2 | 422.2 | 422.6 | 429.9 |
| 430.5 | 458.3 | 430.5 | 433.0 |
| 458.8 | 460.5 | 462.7 | 461.8 |
| 493.9 | 494.0 | 510.7 | 500.2 |
| 519.2 | 552.5 | 519.4 | 519.5 |
| 578.5 | 582.8 | 578.5 | 578.5 |
| 614.3 | 614.6 | 635.7 | 614.4 |
| 700.0 | 700.0 | 700.0 | 700.0 |
| 705.3 | 705.4 | 705.3 | 705.3 |
| 708.6 | 708.6 | 708.6 | 708.6 |
| 708.9 | 709.0 | 709.1 | 708.9 |
| 713.3 | 713.3 | 713.3 | 713.4 |
| 716.7 | 716.7 | 716.7 | 716.7 |
| 726.3 | 726.4 | 726.3 | 726.4 |
| 750.3 | 750.3 | 750.3 | 750.3 |
| 751.7 | 751.7 | 751.7 | 751.7 |
| 786.0 | 786.0 | 786.0 | 786.0 |
| 786.2 | 786.6 | 786.2 | 786.2 |
| 788.2 | 788.7 | 788.3 | 788.2 |
| 791.1 | 791.8 | 791.1 | 791.2 |
| 1050.8 | 1050.9 | 1052.2 | 1051.0 |
| 1068.2 | 1068.2 | 1068.3 | 1068.6 |
| 1074.7 | 1074.7 | 1074.7 | 1074.9 |
| 1077.4 | 1077.5 | 1077.5 | 1078.2 |
| 1308.9 | 1310.2 | 1317.1 | 1311.2 |
| 1326.1 | 1329.7 | 1334.6 | 1331.5 |
| 1347.7 | 1354.7 | 1355.8 | 1367.6 |
| 1371.8 | 1372.0 | 1372.8 | 1372.4 |
| 1394.8 | 1397.4 | 1408.0 | 1407.5 |
| 1410.0 | 1410.8 | 1436.2 | 1420.7 |
| 1436.9 | 1439.7 | 1439.3 | 1440.9 |
| 1459.0 | 1460.7 | 1460.1 | 1464.7 |

The Lyddane–Sachs–Teller relation checks the bookkeeping: the product of the squared frequencies with the field, over that without it, has to equal ε(0)/ε∞ along q. Along x the product is 2.619, and 8.519/3.253 = 2.619. Along y the product is 2.111, and 8.603/4.076 = 2.111. Along z the product is 4.947, and 17.431/3.524 = 4.947.

Over all directions the highest polar vibration reaches 1473 cm⁻¹, against 1459 without the field.

## Error bars

The mean of ε∞ is 3.62 ± 0.01. None of the tests changes it in these digits.

The mean static permittivity is 11.52 ± 0.43. Worked out again, it changes by 0.421 with every frequency raised by 1.15%, as the tests moved the first frozen mode, with its noise added in quadrature; by 0.003 with the Born charges raised by the program's estimate of their error. In quadrature those give 0.421.

The error bars are numerical, and rounded up. They leave out the functional's own error, which is usually the larger, and all effects of temperature.

```
Our DFT code, r²SCAN, ε∞ and the Born charges: 26 atoms (P1 at rest), 8×3×3 k-points, 500 eV, 6 s on one NVIDIA H100 GPU
```

## Limits

The static value is harmonic, at 0 K and fixed cell shape, and leaves out any conduction by ions or electrons. The gap in r²SCAN is 1.90 eV. Such functionals usually make gaps too narrow, which makes ε∞ too high.
